# Band edges against the vacuum: GdMnSbO5, polymorph S2

The nominal charges in GdMnSbO5 are Gd +3, Mn +2, Sb +5 and O -2.

## Set-up

The slabs are cut from polymorph S2, as DFT relaxed it. Some spins start up and the others down, as in the crystal's lowest order. No other order or filling of the orbitals was tried in the slabs. U is 1.8 eV on Mn and 4.7 eV on Gd, as calculated for this crystal. The crystal's cell and atoms were relaxed without U, and are kept. The slabs are those of the surface energies, with the same indices.

A crystal's levels have no zero of their own, so a slab ties them to the vacuum. A thin slab's own levels are moved by its faces and by confinement, so the crystal's edges are carried into it instead, by the potential at the cores of the atoms in its middle. The ionisation energy runs from the valence top to the vacuum, and the electron affinity from the conduction bottom. Both depend on the face, through its dipole.

## The crystal

In r²SCAN+rVV10+U on a 3×3×2 mesh, VASP printed the potential at each atom's core, and the levels at the k-points of the two edges:

```
 average (electrostatic) potential at core
       1-117.0105       2-117.0105       3-117.0105       4-117.0105       5-118.1139
       6-118.1139       7-118.1139       8-118.1139       9-117.3558      10-117.3558
      11-117.3558      12-117.3558      13-117.0713      14-117.0713      15-117.0713
      16-117.0713      17-117.1669      18-117.1669      19-117.1669      20-117.1669
      21 -91.0420      22 -91.0420      23 -91.0420      24 -91.0420      25 -86.5947
      26 -86.5947      27 -86.5947      28 -86.5947      29 -83.9726      30 -83.9726
      31 -83.9726      32 -83.9726

 spin component 1
 k-point     3 :       0.0000    0.3333    0.0000
  band No.  band energies     occupation 
    154       6.1873      1.00000
    155       6.3410      1.00000
    156       6.4563      1.00000
    157       8.8609      0.00000
    158       9.4221      0.00000
    159       9.8035      0.00000

 spin component 1
 k-point     1 :       0.0000    0.0000    0.0000
  band No.  band energies     occupation 
    154       6.2039      1.00000
    155       6.3391      1.00000
    156       6.4144      1.00000
    157       8.2208      0.00000
    158       9.3736      0.00000
    159      10.2432      0.00000
```

The highest filled level is 6.456 eV and the lowest empty one 8.221, on the crystal's own zero. The gap on this mesh is 1.765 eV.

## The (011) face

The slab has 64 atoms in 2 repeats of the crystal, and as cut is 9.3 Å thick. No thicker one was run in DFT.

This is VASP's electrostatic energy of an electron, averaged over planes, on the slab's own zero. Each pair is a height above the slab's middle in Å and the energy in eV.

```
−11.87 4.112; −11.37 4.112; −10.87 4.111; −10.37 4.111; −9.87 4.110; −9.37 4.109; −8.87 4.107; −8.37 4.106; −7.87 4.105; −7.37 4.103; −6.87 4.096; −6.37 4.068; −5.87 3.931; −5.37 3.216; −4.87 −0.432; −4.37 −4.780; −3.87 −10.451; −3.37 −7.367; −2.87 −11.099; −2.37 −10.215; −1.87 −6.401; −1.37 −4.591; −0.87 −8.053; −0.37 −4.866; 0.13 −5.825; 0.63 −7.925; 1.13 −8.242; 1.63 −4.751; 2.13 −6.749; 2.63 −8.540; 3.13 −6.735; 3.63 −8.563; 4.13 −7.196; 4.63 0.800; 5.13 4.163; 5.63 4.792; 6.13 4.921; 6.63 4.948; 7.13 4.954; 7.63 4.956; 8.13 4.957; 8.63 4.958; 9.13 4.959; 9.63 4.961; 10.13 4.962; 10.63 4.963; 11.13 4.964; 11.63 4.965
```

The vacuum level, read 1.5 Å from the cell's edge, is 4.111 eV below the slab and 4.963 above it. It changes by 0.001 eV over the next 0.7 Å inward.

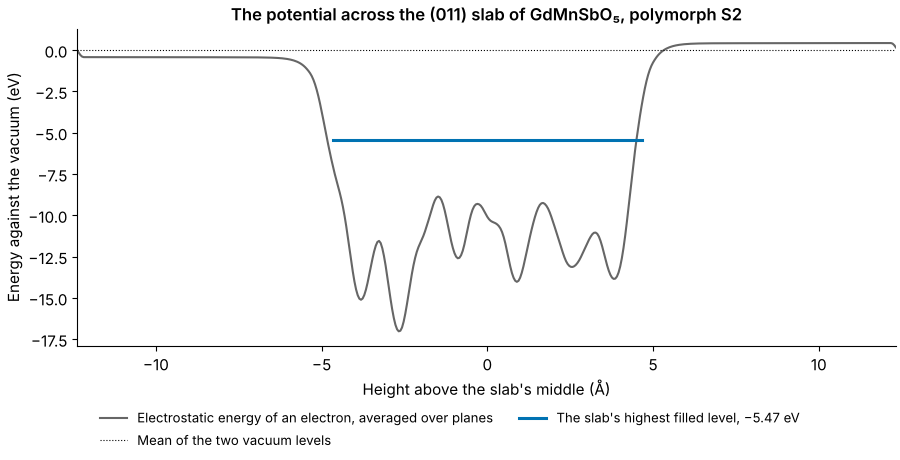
The potential across the (011) slab in r²SCAN+rVV10+U, with the slab's own highest filled level. The step at the cell's edge is the dipole correction.

VASP printed the potential at each atom's core, and the levels at the k-points of the slab's highest filled one and its lowest empty one:

```
 average (electrostatic) potential at core
       1-125.2118       2-125.2118       3-124.9101       4-124.9102       5-124.7406
       6-124.7406       7-125.4402       8-125.4402       9-125.0234      10-125.0234
      11-124.9626      12-124.9626      13-125.5485      14-125.5485      15-124.8040
      16-124.8040      17-124.8302      18-124.8302      19-124.5068      20-124.5068
      21-125.5631      22-125.5631      23-124.2485      24-124.2485      25-124.6655
      26-124.6655      27-124.7887      28-124.7887      29-124.4469      30-124.4469
      31-124.2756      32-124.2756      33-124.5157      34-124.5157      35-123.1163
      36-123.1163      37-123.0135      38-123.0135      39-123.1746      40-123.1746
      41 -98.9866      42 -98.9866      43-101.1457      44-101.1457      45 -99.0986
      46 -99.0986      47-100.0675      48-100.0675      49 -93.7708      50 -93.7708
      51 -94.4607      52 -94.4607      53 -93.9992      54 -93.9992      55 -93.9023
      56 -93.9023      57 -91.7849      58 -91.7849      59 -92.1438      60 -92.1438
      61 -90.6566      62 -90.6566      63 -91.0694      64 -91.0694

 spin component 1
 k-point     2 :       0.3333    0.0000    0.0000
  band No.  band energies     occupation 
    312      -1.3537      1.00000
    313      -0.9471      0.99322
    314      -0.9309      0.95589
    315       0.4212      0.00000
    316       0.4712      0.00000
    317       1.4213      0.00000

 spin component 2
 k-point     1 :       0.0000    0.0000    0.0000
  band No.  band energies     occupation 
    308      -1.6232      1.00000
    309      -1.4742      1.00000
    310      -1.3336      1.00000
    311      -0.8698      0.12006
    312      -0.8248      0.00049
    313       0.7160      0.00000
```

The potential at each atom's core, in eV, is compared with that at the same site of the crystal. The atoms marked as inner give the shift between the two zeros, and the others show how far the face's influence reaches.

| Atom | Height (Å) | In the slab | In the crystal | Shift | Inner |
| --- | --- | --- | --- | --- | --- |
| O 1 | −4.70 | −125.212 | −118.114 | −7.098 |  |
| O 2 | −4.70 | −125.212 | −118.114 | −7.098 |  |
| Sb 49 | −4.07 | −93.771 | −86.595 | −7.176 |  |
| Sb 50 | −4.07 | −93.771 | −86.595 | −7.176 |  |
| O 5 | −3.85 | −124.741 | −117.071 | −7.669 |  |
| O 6 | −3.85 | −124.741 | −117.071 | −7.669 |  |
| O 3 | −3.83 | −124.910 | −117.356 | −7.554 |  |
| O 4 | −3.83 | −124.910 | −117.356 | −7.554 |  |
| Sb 51 | −3.67 | −94.461 | −86.595 | −7.866 |  |
| Sb 52 | −3.67 | −94.461 | −86.595 | −7.866 |  |
| O 9 | −2.74 | −125.023 | −117.010 | −8.013 |  |
| O 10 | −2.74 | −125.023 | −117.010 | −8.013 |  |
| O 7 | −2.65 | −125.440 | −118.114 | −7.326 |  |
| O 8 | −2.65 | −125.440 | −118.114 | −7.326 |  |
| O 11 | −2.64 | −124.963 | −117.071 | −7.891 |  |
| O 12 | −2.64 | −124.963 | −117.071 | −7.891 |  |
| Gd 57 | −2.51 | −91.785 | −83.973 | −7.812 |  |
| Gd 58 | −2.51 | −91.785 | −83.973 | −7.812 |  |
| Gd 59 | −2.34 | −92.144 | −83.973 | −8.171 |  |
| Gd 60 | −2.34 | −92.144 | −83.973 | −8.171 |  |
| O 13 | −1.86 | −125.549 | −117.167 | −8.382 |  |
| O 14 | −1.86 | −125.549 | −117.167 | −8.382 |  |
| O 15 | −1.00 | −124.804 | −117.010 | −7.794 | yes |
| O 16 | −1.00 | −124.804 | −117.010 | −7.794 | yes |
| Mn 41 | −0.88 | −98.987 | −91.042 | −7.945 | yes |
| Mn 42 | −0.88 | −98.987 | −91.042 | −7.945 | yes |
| Mn 43 | −0.86 | −101.146 | −91.042 | −10.104 | yes |
| Mn 44 | −0.86 | −101.146 | −91.042 | −10.104 | yes |
| O 17 | −0.72 | −124.830 | −117.356 | −7.474 | yes |
| O 18 | −0.72 | −124.830 | −117.356 | −7.474 | yes |
| O 19 | −0.01 | −124.507 | −117.167 | −7.340 | yes |
| O 20 | −0.01 | −124.507 | −117.167 | −7.340 | yes |
| O 21 | 0.01 | −125.563 | −118.114 | −7.449 | yes |
| O 22 | 0.01 | −125.563 | −118.114 | −7.449 | yes |
| O 23 | 0.79 | −124.249 | −117.356 | −6.893 | yes |
| O 24 | 0.79 | −124.249 | −117.356 | −6.893 | yes |
| Sb 53 | 0.83 | −93.999 | −86.595 | −7.404 | yes |
| Sb 54 | 0.83 | −93.999 | −86.595 | −7.404 | yes |
| Sb 55 | 0.86 | −93.902 | −86.595 | −7.308 | yes |
| Sb 56 | 0.86 | −93.902 | −86.595 | −7.308 | yes |
| O 25 | 1.04 | −124.665 | −117.071 | −7.594 | yes |
| O 26 | 1.04 | −124.665 | −117.071 | −7.594 | yes |
| O 27 | 1.66 | −124.789 | −118.114 | −6.675 | yes |
| O 28 | 1.66 | −124.789 | −118.114 | −6.675 | yes |
| O 29 | 2.09 | −124.447 | −117.010 | −7.436 |  |
| O 30 | 2.09 | −124.447 | −117.010 | −7.436 |  |
| O 31 | 2.36 | −124.276 | −117.071 | −7.204 |  |
| O 32 | 2.36 | −124.276 | −117.071 | −7.204 |  |
| Gd 63 | 2.59 | −91.069 | −83.973 | −7.097 |  |
| Gd 64 | 2.59 | −91.069 | −83.973 | −7.097 |  |
| O 33 | 2.74 | −124.516 | −117.167 | −7.349 |  |
| O 34 | 2.74 | −124.516 | −117.167 | −7.349 |  |
| Gd 61 | 2.92 | −90.657 | −83.973 | −6.684 |  |
| Gd 62 | 2.92 | −90.657 | −83.973 | −6.684 |  |
| Mn 45 | 3.75 | −99.099 | −91.042 | −8.057 |  |
| Mn 46 | 3.75 | −99.099 | −91.042 | −8.057 |  |
| O 35 | 3.84 | −123.116 | −117.010 | −6.106 |  |
| O 36 | 3.84 | −123.116 | −117.010 | −6.106 |  |
| Mn 47 | 3.87 | −100.067 | −91.042 | −9.025 |  |
| Mn 48 | 3.87 | −100.067 | −91.042 | −9.025 |  |
| O 37 | 3.96 | −123.013 | −117.356 | −5.658 |  |
| O 38 | 3.96 | −123.013 | −117.356 | −5.658 |  |
| O 39 | 4.33 | −123.175 | −117.167 | −6.008 |  |
| O 40 | 4.33 | −123.175 | −117.167 | −6.008 |  |

The 22 inner atoms' mean shift is −7.634 eV, with a scatter of 0.672 about a slope that, if it went on, would drop 2.76 eV from the middle to a side.

No band edges are taken from this face, since its two sides differ, and its middle holds a field of about 0.6 V/Å, in a slab 9 Å thick. Its own highest filled level lies 5.04 and 5.89 eV under the vacuum below and above.

## Limits

The faces are clean and in vacuum. Water, adsorbates or another termination add dipoles, which would move these levels. Spin–orbit coupling is left out, and would move an edge that lies on a heavy element. An edge that lies in a shell with a U moves with that U, whose own error isn't in the bar, and multiplets are left out. (011) gives no band edges, since its two sides differ, and its middle holds a field of about 0.6 V/Å, in a slab 9 Å thick.
